# The statistical mechanics of Ca2Mn2Al6Fe5HgO20

The nominal charges in Ca2Mn2Al6Fe5HgO20 are Ca +2, Mn +3, Al +3, Fe +2, Hg +2 and O -2. This works out the orderings within each of its polymorphs, which polymorph is lowest at each temperature, and whether it would split into other compounds. These energies come from a learned interatomic potential, not from DFT, and are for static structures at zero pressure. Heights are in meV per atom above the lowest state that the search found. A structure is given by its space group, its conventional cell in Å and degrees, and one atom of each site, with its Wyckoff position and fractional coordinates. Wave vectors and meshes refer to the primitive cell that was calculated, which isn't always the one printed. An atom's neighbours are those within 1.2 times the distance of its nearest, with each distance scaled by the two atoms' covalent radii, and any within the sum of those radii.

## Exchanges

The energy in eV to exchange two atoms and relax, from the cheapest to the dearest exchange tried:
In S1, in a cell of 36 atoms: Al with Ca, 0.73 to 4.11; Al with Mn, 0.83 to 1.76; Al with Fe, 0.02 to 1.15; Al with Hg, 4.37 to 8.11; Ca with Mn, 1.63 to 2.03; Ca with Fe, 1.72 to 3.43; Ca with Hg, 0.99 to 2.06; Mn with Fe, 0.20 to 0.56; Mn with Hg, 4.37 to 4.46; Fe with Hg, 1.52 to 5.60.
In S680, in a cell of 36 atoms: Al with Ca, 1.64 to 3.27; Al with Mn, 0.60 to 1.66; Al with Fe, 0.16 to 0.91; Al with Hg, 4.16 to 6.87; Ca with Mn, 0.52 to 0.81; Ca with Fe, 0.94 to 1.73; Ca with Hg, 0.09 to 0.76; Mn with Fe, 0.53 to 0.61; Mn with Hg, 3.58 to 3.69; Fe with Hg, 2.13 to 3.85.
In S687, in a cell of 36 atoms: Al with Ca, 1.64 to 3.65; Al with Mn, 0.78 to 1.53; Al with Fe, 0.22 to 0.73; Al with Hg, 4.24 to 6.52; Ca with Mn, 0.56 to 0.80; Ca with Fe, 0.65 to 1.79; Ca with Hg, -0.16 to 0.21; Mn with Fe, -0.02 to 0.59; Mn with Hg, 2.28 to 3.80; Fe with Hg, 3.06 to 3.52.
In S4081, in a cell of 36 atoms: Al with Ca, -4.06 to -0.40; Al with Mn, -2.10 to -0.52; Al with Fe, -0.75 to 0.42; Al with Hg, 0.58 to 6.08; Ca with Mn, -0.98 to 0.36; Ca with Fe, -3.64 to 0.90; Ca with Hg, -1.79 to -0.47; Mn with Fe, -1.35 to 0.49; Mn with Hg, -0.65 to 1.42; Fe with Hg, -1.62 to 1.88.

## Framework F1

Framework F1 was taken from state S1. In its cell of 36 atoms, Al, Ca, Mn, Fe and Hg share sites, which gives 60540480 arrangements. With the shared sites taken as alike it has space group P1, and 1 symmetry operations map the cell on itself. 2311 distinct ones were relaxed. A lattice cluster expansion proposed most of them, by importance sampling, but every energy is the potential's own. In 946 the atoms left the framework as they relaxed.

At 300 K, kT = 0.02585 eV. For F1, the 10 largest terms g exp(−ΔE/kT), with ΔE in eV for the cell of 36 atoms above its lowest ordering, and g the number of arrangements that an ordering stands for:
1 × exp(−0.0000/0.02585) = 1
1 × exp(−0.0000/0.02585) = 0.9986
1 × exp(−0.0093/0.02585) = 0.6972
1 × exp(−0.0096/0.02585) = 0.6885
1 × exp(−0.0166/0.02585) = 0.5263
1 × exp(−0.0166/0.02585) = 0.5263
1 × exp(−0.0170/0.02585) = 0.5183
1 × exp(−0.0178/0.02585) = 0.5026
1 × exp(−0.0269/0.02585) = 0.3529
1 × exp(−0.0273/0.02585) = 0.3485
The other 2301 orderings add 1.868.
Z = 8.027, so F = −kT ln Z = -0.0538 eV for the cell, or -1.50 meV/atom. The mean ΔE is 0.0233 eV, so S = ln Z + ⟨ΔE⟩/kT = 2.083 + 0.901 = 2.984 k for the cell, against ln 60540480 = 17.919 k for a random arrangement.

At 900 K, kT = 0.07756 eV. For F1, the 10 largest terms g exp(−ΔE/kT), with ΔE in eV for the cell of 36 atoms above its lowest ordering, and g the number of arrangements that an ordering stands for:
959.7 × exp(−0.2679/0.07756) = 30.32
63.53 × exp(−0.2953/0.07756) = 1.411
3.649 × exp(−0.0936/0.07756) = 1.092
1 × exp(−0.0000/0.07756) = 1
1 × exp(−0.0000/0.07756) = 0.9995
1 × exp(−0.0093/0.07756) = 0.8867
1 × exp(−0.0096/0.07756) = 0.883
1 × exp(−0.0166/0.07756) = 0.8074
1 × exp(−0.0166/0.07756) = 0.8074
1 × exp(−0.0170/0.07756) = 0.8032
The other 2301 orderings add 21.72.
Z = 60.73, so F = −kT ln Z = -0.3185 eV for the cell, or -8.85 meV/atom. The mean ΔE is 0.2010 eV, so S = ln Z + ⟨ΔE⟩/kT = 4.106 + 2.591 = 6.698 k for the cell, against ln 60540480 = 17.919 k for a random arrangement.

For F1 against temperature: the mean energy and the free energy of the arrangements (meV/atom above the lowest state, without vibrations), their entropy and heat capacity (k per atom), the lowest ordering's share, and the Warren–Cowley parameters of nearest shared sites (Al-Ca, Al-Mn, Al-Fe, Al-Hg, Ca-Mn, Ca-Fe, Ca-Hg, Mn-Fe, Mn-Hg, Fe-Hg), which are negative where unlike neighbours are commoner than by chance. Where the atoms' sizes differ much, that shell can miss the longer bonds, and since the parameters are normalised by the overall composition they can then pass their usual bounds. An ordering's symmetry copies count as arrangements here. A random arrangement's entropy is 0.498 k per atom.
100 K: E 0.0, F -0.5, S 0.054, C 0.028, lowest 30%, α -0.06 1.00 -0.55 0.46 1.00 -0.51 0.01 1.00 1.00 0.03; 51% has left the framework
200 K: E +0.2, F -1.0, S 0.070, C 0.025, lowest 17%, α -0.11 1.00 -0.66 0.53 1.00 -0.46 0.01 1.00 1.00 -0.05; 51% has left the framework; 1.3% rests on samples worth 3 independent ones
300 K: E +0.4, F -1.7, S 0.083, C 0.042, lowest 12%, α -0.13 1.00 -0.67 0.56 1.00 -0.46 -0.04 1.00 1.00 -0.02; 48% has left the framework; 4.4% rests on samples worth 5 independent ones
450 K: E +1.4, F -2.9, S 0.112, C 0.111, lowest 7.9%, α -0.20 1.00 -0.67 0.62 0.99 -0.47 -0.36 1.00 1.00 0.09; 41% has left the framework; 16% rests on samples worth 4 independent ones
600 K: E +3.0, F -4.6, S 0.148, C 0.126, lowest 4.6%, α -0.30 0.99 -0.71 0.71 0.96 -0.45 -0.94 1.00 1.00 0.20; 29% has left the framework; 36% rests on samples worth 2 independent ones
750 K: E +4.4, F -6.7, S 0.173, C 0.089, lowest 2.6%, α -0.39 0.98 -0.76 0.79 0.92 -0.41 -1.45 1.00 1.00 0.27; 20% has left the framework; 53% rests on samples worth 2 independent ones
900 K: E +5.4, F -9.1, S 0.186, C 0.059, lowest 1.6%, α -0.45 0.98 -0.79 0.84 0.89 -0.38 -1.77 0.99 1.00 0.31; 14% has left the framework; 65% rests on samples worth 2 independent ones
1050 K: E +6.0, F -11.5, S 0.194, C 0.045, lowest 1.1%, α -0.48 0.97 -0.80 0.86 0.86 -0.36 -1.95 0.98 1.00 0.34; 11% has left the framework; 71% rests on samples worth 2 independent ones
1200 K: E +6.6, F -14.1, S 0.200, C 0.041, lowest 0.8%, α -0.50 0.95 -0.81 0.88 0.83 -0.34 -2.05 0.97 1.00 0.36; 9.1% has left the framework; 76% rests on samples worth 2 independent ones
1500 K: E +7.7, F -19.3, S 0.209, C 0.048, lowest 0.5%, α -0.51 0.92 -0.80 0.89 0.75 -0.32 -2.15 0.93 0.99 0.40; 6.7% has left the framework; 81% rests on samples worth 2 independent ones
1800 K: E +9.2, F -24.9, S 0.219, C 0.064, lowest 0.3%, α -0.50 0.87 -0.76 0.88 0.65 -0.30 -2.17 0.87 0.99 0.45; 5.4% has left the framework; 84% rests on samples worth 2 independent ones

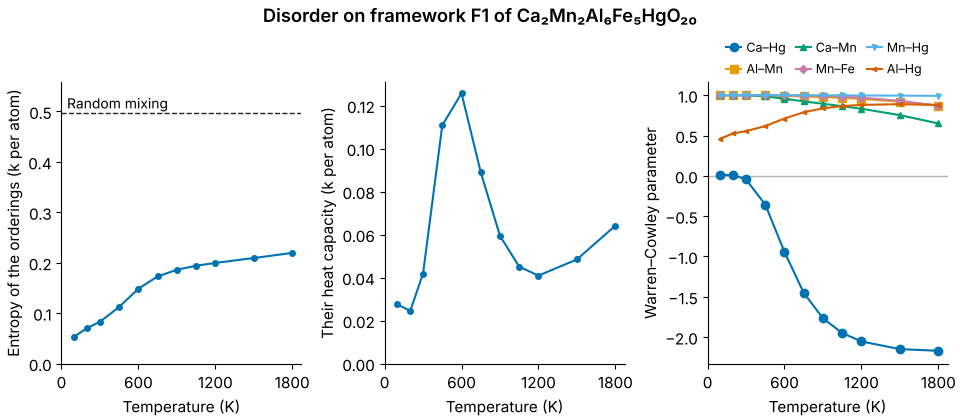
The orderings of framework F1 in equilibrium, without vibrations. Their entropy is 0.083 k per atom at 300 K and 0.186 at 900 K, against 0.498 for random mixing. A negative Warren–Cowley parameter means that unlike neighbours are commoner than by chance (the 6 largest of 10 pairs are shown); up to 51% of the weight is on orderings that left the framework.

The lowest ordering of F1:
P1; a 5.796, b 5.827, c 14.276, α 99.3, β 90.1, γ 119.5
Ca 0.112 0.638 0.974
Ca 0.640 0.616 0.207
Mn 0.048 0.517 0.550
Mn 0.735 0.885 0.629
Al 0.813 0.068 0.096
Al 0.764 0.449 0.759
Al 0.394 0.200 0.590
Al 0.796 0.008 0.869
Al 0.981 0.382 0.298
Al 0.269 0.449 0.759
Fe 0.270 0.956 0.764
Fe 0.016 0.946 0.415
Fe 0.281 0.952 0.194
Fe 0.512 0.441 0.415
Fe 0.513 0.941 0.411
Hg 0.451 0.317 0.002
O 0.943 0.803 0.839
O 0.457 0.330 0.827
O 0.330 0.562 0.330
O 0.831 0.572 0.344
O 0.227 0.865 0.501
O 0.952 0.319 0.825
O 0.560 0.535 0.677
O 0.906 0.360 0.179
O 0.327 0.066 0.330
O 0.660 0.298 0.501
O 0.445 0.804 0.839
O 0.124 0.106 0.673
O 0.878 0.166 0.988
O 0.473 0.835 0.110
O 0.696 0.815 0.486
O 0.567 0.106 0.674
O 0.080 0.576 0.693
O 0.976 0.887 0.120
O 0.826 0.060 0.331
O 0.223 0.302 0.501
Ca has 6 O at 2.33–2.69 Å; Mn has 4 O at 1.99–2.02 Å; Al has 4 or 6 O at 1.72–1.95 Å; Fe has 3 or 6 O at 1.90–2.06 Å; Hg has 3 O at 2.51–3.01 Å (uncounted ones from 3.10).
Volume 11.45 Å³/atom. Energy -0.2 meV/atom.

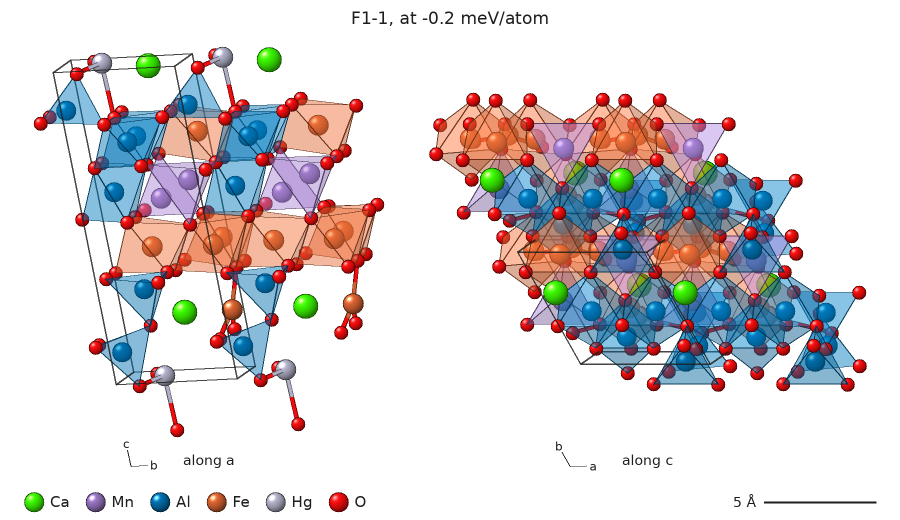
F1-1, at -0.2 meV/atom, seen along a (left) and along c (right), with its conventional cell outlined. Polyhedra are drawn round Mn, Al and Fe where four to nine neighbours enclose it, and the bonds of Ca are left out.

The special quasirandom structure of F1, relaxed:
P1; a 5.723, b 5.748, c 14.613, α 83.7, β 80.8, γ 61.0
Ca 0.536 0.075 0.033
Ca 0.342 0.485 0.608
Mn 0.818 0.259 0.793
Mn 0.742 0.699 0.581
Al 0.364 0.688 0.904
Al 0.419 0.083 0.438
Al 0.758 0.411 0.410
Al 0.196 0.774 0.127
Al 0.934 0.700 0.790
Al 0.154 0.264 0.241
Fe 0.657 0.263 0.233
Fe 0.979 0.065 0.585
Fe 0.657 0.758 0.240
Fe 0.108 0.752 0.378
Fe 0.408 0.009 0.737
Hg 0.941 0.429 0.992
O 0.840 0.938 0.155
O 0.858 0.430 0.176
O 0.136 0.371 0.760
O 0.827 0.874 0.683
O 0.578 0.240 0.482
O 0.333 0.949 0.174
O 0.961 0.566 0.321
O 0.607 0.770 0.840
O 0.743 0.374 0.655
O 0.579 0.737 0.465
O 0.339 0.428 0.161
O 0.949 0.116 0.324
O 0.292 0.829 0.011
O 0.537 0.341 0.906
O 0.052 0.764 0.506
O 0.480 0.568 0.325
O 0.448 0.101 0.313
O 0.081 0.852 0.840
O 0.312 0.916 0.634
O 0.065 0.255 0.477
Ca has 5 O at 2.27–2.62 Å; Mn has 4 or 5 O at 2.01–2.20 Å; Al has 4 or 6 O at 1.73–2.02 Å; Fe has 4 to 6 O at 1.85–2.17 Å; Hg has 4 O at 2.65–3.06 Å.
Volume 11.52 Å³/atom. Energy +66.5 meV/atom.

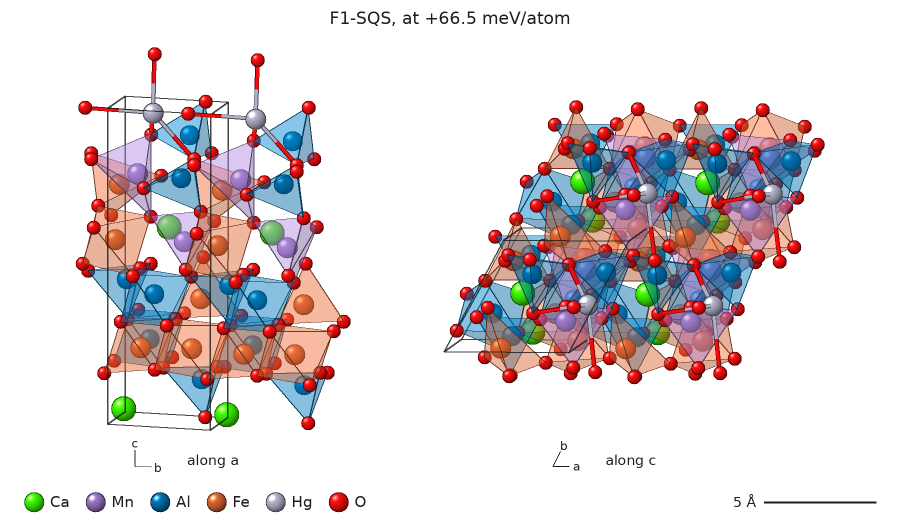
F1-SQS, at +66.5 meV/atom, seen along a (left) and along c (right), with its conventional cell outlined. Polyhedra are drawn round Mn, Al and Fe, and the bonds of Ca are left out.

## Framework F2

Framework F2 was taken from state S680. In its cell of 36 atoms, Ca, Fe and Hg share sites, which gives 168 arrangements. With the shared sites taken as alike it has space group Cm, and 2 symmetry operations map the cell on itself. Symmetry leaves 168 distinct ones, and all were relaxed. In 83 the atoms left the framework as they relaxed.

At 300 K, kT = 0.02585 eV. For F2, the 10 largest terms g exp(−ΔE/kT), with ΔE in eV for the cell of 36 atoms above its lowest ordering, and g the number of arrangements that an ordering stands for:
1 × exp(−0.0000/0.02585) = 1
1 × exp(−0.0004/0.02585) = 0.9862
1 × exp(−0.0875/0.02585) = 0.03387
1 × exp(−0.0876/0.02585) = 0.03373
1 × exp(−0.2590/0.02585) = 4.453e-05
1 × exp(−0.6615/0.02585) = 7.703e-12
1 × exp(−0.7173/0.02585) = 8.91e-13
1 × exp(−0.9228/0.02585) = 3.151e-16
1 × exp(−0.9229/0.02585) = 3.138e-16
1 × exp(−0.9434/0.02585) = 1.419e-16
The other 158 orderings add 0.
Z = 2.054, so F = −kT ln Z = -0.0186 eV for the cell, or -0.52 meV/atom. The mean ΔE is 0.0031 eV, so S = ln Z + ⟨ΔE⟩/kT = 0.720 + 0.118 = 0.838 k for the cell, against ln 168 = 5.124 k for a random arrangement.

At 900 K, kT = 0.07756 eV. For F2, the 10 largest terms g exp(−ΔE/kT), with ΔE in eV for the cell of 36 atoms above its lowest ordering, and g the number of arrangements that an ordering stands for:
1 × exp(−0.0000/0.07756) = 1
1 × exp(−0.0004/0.07756) = 0.9954
1 × exp(−0.0875/0.07756) = 0.3235
1 × exp(−0.0876/0.07756) = 0.3231
1 × exp(−0.2590/0.07756) = 0.03544
1 × exp(−0.6615/0.07756) = 0.0001975
1 × exp(−0.7173/0.07756) = 9.623e-05
1 × exp(−0.9228/0.07756) = 6.805e-06
1 × exp(−0.9229/0.07756) = 6.795e-06
1 × exp(−0.9434/0.07756) = 5.216e-06
The other 158 orderings add 1.32e-05.
Z = 2.678, so F = −kT ln Z = -0.0764 eV for the cell, or -2.12 meV/atom. The mean ΔE is 0.0248 eV, so S = ln Z + ⟨ΔE⟩/kT = 0.985 + 0.320 = 1.305 k for the cell, against ln 168 = 5.124 k for a random arrangement.

For F2 against temperature: the mean energy and the free energy of the arrangements (meV/atom above the lowest state, without vibrations), their entropy and heat capacity (k per atom), the lowest ordering's share, and the Warren–Cowley parameters of nearest shared sites (Ca-Fe, Ca-Hg, Fe-Hg), which are negative where unlike neighbours are commoner than by chance. Where the atoms' sizes differ much, that shell can miss the longer bonds, and since the parameters are normalised by the overall composition they can then pass their usual bounds. An ordering's symmetry copies count as arrangements here. A random arrangement's entropy is 0.142 k per atom.
100 K: E +45.4, F +45.2, S 0.019, C 0.000, lowest 51%, α 0.26 -1.46 0.01; 49% has left the framework
200 K: E +45.4, F +45.0, S 0.020, C 0.004, lowest 50%, α 0.26 -1.45 0.01; 49% has left the framework
300 K: E +45.5, F +44.8, S 0.023, C 0.010, lowest 49%, α 0.26 -1.42 0.01; 50% has left the framework
450 K: E +45.6, F +44.5, S 0.028, C 0.013, lowest 45%, α 0.26 -1.34 0.02; 50% has left the framework
600 K: E +45.8, F +44.1, S 0.032, C 0.012, lowest 42%, α 0.26 -1.27 0.02; 50% has left the framework
750 K: E +45.9, F +43.7, S 0.034, C 0.011, lowest 40%, α 0.26 -1.22 0.02; 50% has left the framework
900 K: E +46.1, F +43.2, S 0.036, C 0.010, lowest 37%, α 0.26 -1.18 0.02; 51% has left the framework
1050 K: E +46.2, F +42.8, S 0.038, C 0.010, lowest 36%, α 0.26 -1.15 0.03; 51% has left the framework
1200 K: E +46.3, F +42.3, S 0.039, C 0.009, lowest 34%, α 0.25 -1.14 0.03; 51% has left the framework
1500 K: E +46.6, F +41.2, S 0.041, C 0.011, lowest 32%, α 0.25 -1.11 0.04; 52% has left the framework
1800 K: E +46.9, F +40.1, S 0.043, C 0.014, lowest 30%, α 0.24 -1.10 0.04; 52% has left the framework

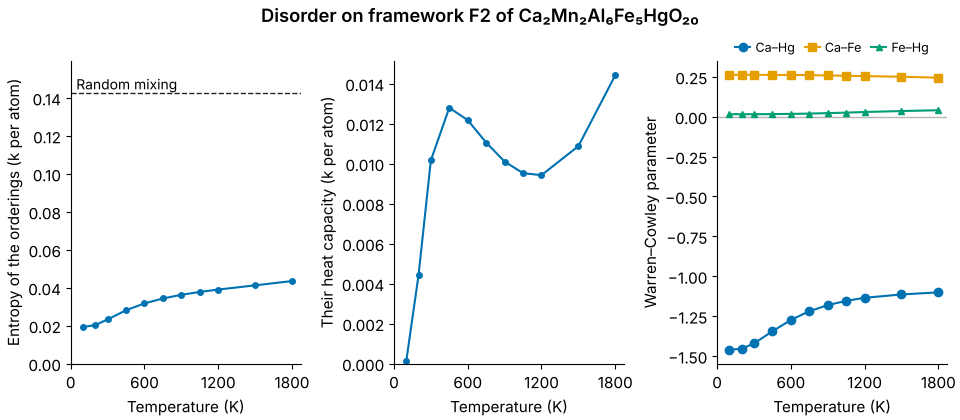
The orderings of framework F2 in equilibrium, without vibrations. Their entropy is 0.023 k per atom at 300 K and 0.036 at 900 K, against 0.142 for random mixing. A negative Warren–Cowley parameter means that unlike neighbours are commoner than by chance; up to 52% of the weight is on orderings that left the framework.

The lowest ordering of F2:
P1; a 5.928, b 8.447, c 9.576, α 68.6, β 72.0, γ 90.0
Ca 0.641 0.685 0.403
Ca 0.798 0.060 0.086
Mn 0.225 0.802 0.234
Mn 0.966 0.610 0.755
Al 0.085 0.698 0.009
Al 0.388 0.042 0.409
Al 0.292 0.344 0.599
Al 0.592 0.698 0.009
Al 0.889 0.042 0.408
Al 0.795 0.344 0.599
Fe 0.465 0.966 0.757
Fe 0.720 0.419 0.245
Fe 0.453 0.586 0.780
Fe 0.967 0.967 0.751
Fe 0.217 0.421 0.253
Hg 0.346 0.221 0.991
O 0.848 0.854 0.991
O 0.202 0.784 0.786
O 0.477 0.601 0.230
O 0.336 0.547 0.015
O 0.460 0.258 0.272
O 0.273 0.516 0.662
O 0.222 0.130 0.736
O 0.459 0.916 0.295
O 0.582 0.002 0.522
O 0.600 0.378 0.485
O 0.346 0.850 0.994
O 0.698 0.784 0.786
O 0.979 0.601 0.230
O 0.837 0.544 0.011
O 0.954 0.258 0.272
O 0.750 0.516 0.663
O 0.728 0.130 0.736
O 0.930 0.917 0.295
O 0.082 0.999 0.520
O 0.099 0.370 0.488
Ca has 3 or 7 O at 2.22–2.66 Å; Mn has 5 O at 2.03–2.27 Å; Al has 4 or 6 O at 1.74–1.96 Å; Fe has 5 or 6 O at 1.95–2.24 Å; Hg has 10 O at 2.85–3.39 Å.
Volume 11.70 Å³/atom. Energy +45.4 meV/atom.

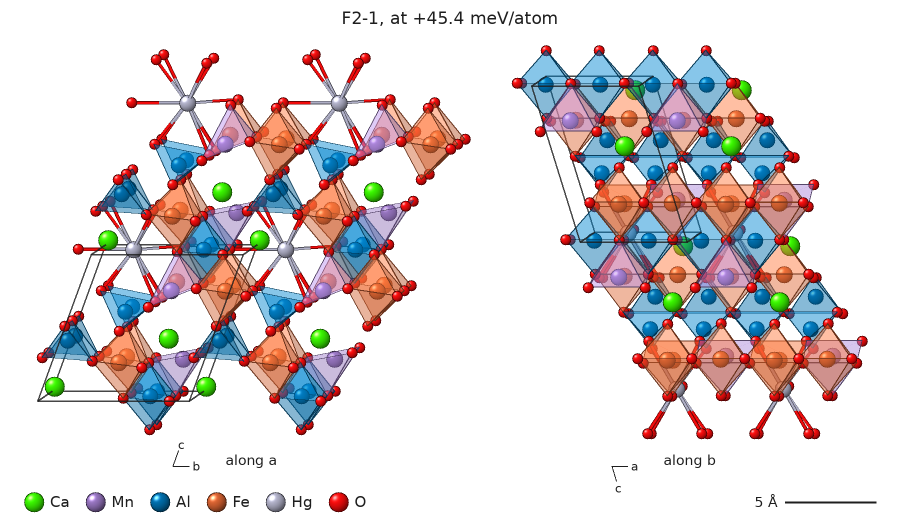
F2-1, at +45.4 meV/atom, seen along a (left) and along b (right), with its conventional cell outlined. Polyhedra are drawn round Mn, Al and Fe, and the bonds of Ca are left out.

The special quasirandom structure of F2, relaxed:
Cm; a 17.517, b 5.966, c 8.678, α 90.0, β 112.0, γ 90.0
Ca 2a 0.948 0.500 0.150
Ca 2a 0.196 0.000 0.409
Mn 2a 0.196 0.000 0.043
Mn 2a 0.979 0.000 0.542
Al 4b 0.336 0.753 0.310
Al 4b 0.159 0.258 0.686
Al 4b 0.013 0.247 0.903
Fe 2a 0.195 0.500 0.063
Fe 2a 0.248 0.500 0.472
Fe 2a 0.979 0.500 0.545
Fe 2a 0.844 0.500 0.720
Fe 2a 0.856 0.000 0.959
Hg 2a 0.021 0.000 0.240
O 2a 0.323 0.500 0.150
O 4b 0.950 0.254 0.378
O 4b 0.221 0.279 0.261
O 2a 0.848 0.500 0.482
O 4b 0.246 0.259 0.620
O 4b 0.998 0.245 0.694
O 4b 0.912 0.265 0.910
O 4b 0.189 0.273 0.900
O 2a 0.104 0.500 0.584
O 2a 0.061 0.500 0.003
O 2a 0.324 0.000 0.173
O 2a 0.851 0.000 0.461
O 2a 0.114 0.000 0.599
O 2a 0.067 0.000 0.978
Ca has 5 or 6 O at 2.24–2.56 Å; Mn has 5 or 6 O at 1.91–2.43 Å (uncounted ones from 2.43); Al has 4 or 6 O at 1.73–2.05 Å; Fe has 3 to 6 O at 1.84–2.24 Å; Hg has 4 O at 2.53–2.92 Å.
Volume 11.67 Å³/atom. Energy +110.1 meV/atom.

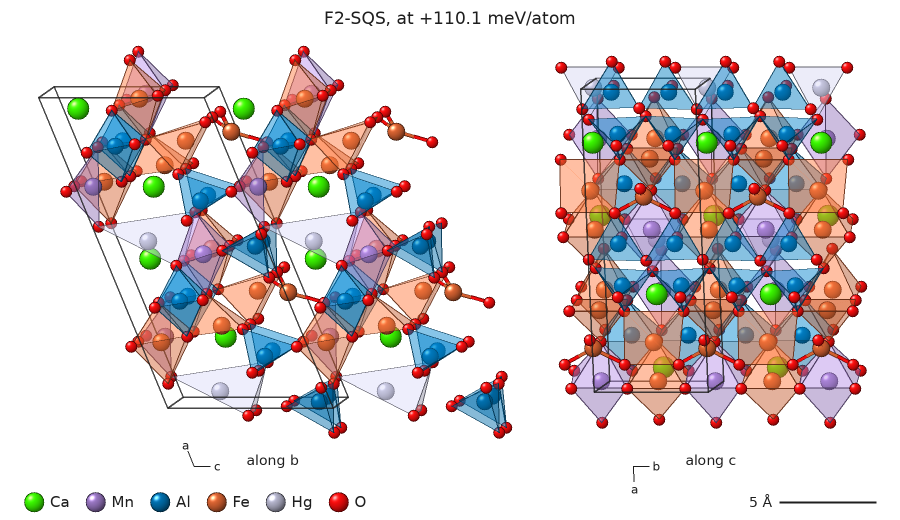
F2-SQS, at +110.1 meV/atom, seen along b (left) and along c (right), with its conventional cell outlined. Polyhedra are drawn round Mn, Al, Fe and Hg where four to nine neighbours enclose it, and the bonds of Ca are left out.

## Framework F3

Framework F3 was taken from state S687. In its cell of 36 atoms, Ca, Fe and Hg share sites, which gives 168 arrangements. With the shared sites taken as alike it has space group Cm, and 2 symmetry operations map the cell on itself. Symmetry leaves 168 distinct ones, and all were relaxed. In 40 the atoms left the framework as they relaxed.

At 300 K, kT = 0.02585 eV. For F3, the 10 largest terms g exp(−ΔE/kT), with ΔE in eV for the cell of 36 atoms above its lowest ordering, and g the number of arrangements that an ordering stands for:
1 × exp(−0.0000/0.02585) = 1
1 × exp(−0.0005/0.02585) = 0.9821
1 × exp(−0.0987/0.02585) = 0.02199
1 × exp(−0.1776/0.02585) = 0.001038
1 × exp(−0.1981/0.02585) = 0.0004705
1 × exp(−0.6549/0.02585) = 9.939e-12
1 × exp(−0.7553/0.02585) = 2.048e-13
1 × exp(−0.9324/0.02585) = 2.167e-16
1 × exp(−1.2405/0.02585) = 1.45e-21
1 × exp(−1.3702/0.02585) = 9.601e-24
The other 158 orderings add 0.
Z = 2.006, so F = −kT ln Z = -0.0180 eV for the cell, or -0.50 meV/atom. The mean ΔE is 0.0014 eV, so S = ln Z + ⟨ΔE⟩/kT = 0.696 + 0.056 = 0.752 k for the cell, against ln 168 = 5.124 k for a random arrangement.

At 900 K, kT = 0.07756 eV. For F3, the 10 largest terms g exp(−ΔE/kT), with ΔE in eV for the cell of 36 atoms above its lowest ordering, and g the number of arrangements that an ordering stands for:
1 × exp(−0.0000/0.07756) = 1
1 × exp(−0.0005/0.07756) = 0.994
1 × exp(−0.0987/0.07756) = 0.2802
1 × exp(−0.1776/0.07756) = 0.1012
1 × exp(−0.1981/0.07756) = 0.07778
1 × exp(−0.6549/0.07756) = 0.000215
1 × exp(−0.7553/0.07756) = 5.894e-05
1 × exp(−0.9324/0.07756) = 6.006e-06
1 × exp(−1.2405/0.07756) = 1.132e-07
1 × exp(−1.3702/0.07756) = 2.125e-08
The other 158 orderings add 4.161e-08.
Z = 2.453, so F = −kT ln Z = -0.0696 eV for the cell, or -1.93 meV/atom. The mean ΔE is 0.0251 eV, so S = ln Z + ⟨ΔE⟩/kT = 0.897 + 0.324 = 1.222 k for the cell, against ln 168 = 5.124 k for a random arrangement.

For F3 against temperature: the mean energy and the free energy of the arrangements (meV/atom above the lowest state, without vibrations), their entropy and heat capacity (k per atom), the lowest ordering's share, and the Warren–Cowley parameters of nearest shared sites (Ca-Fe, Ca-Hg, Fe-Hg), which are negative where unlike neighbours are commoner than by chance. Where the atoms' sizes differ much, that shell can miss the longer bonds, and since the parameters are normalised by the overall composition they can then pass their usual bounds. An ordering's symmetry copies count as arrangements here. A random arrangement's entropy is 0.142 k per atom.
100 K: E +46.1, F +45.9, S 0.019, C 0.000, lowest 51%, α -0.22 0.37 -0.22; 49% has left the framework
200 K: E +46.1, F +45.7, S 0.020, C 0.002, lowest 51%, α -0.23 0.37 -0.23; 49% has left the framework
300 K: E +46.1, F +45.6, S 0.021, C 0.005, lowest 50%, α -0.23 0.36 -0.23; 50% has left the framework
450 K: E +46.2, F +45.3, S 0.024, C 0.011, lowest 48%, α -0.22 0.30 -0.22; 51% has left the framework
600 K: E +46.4, F +44.9, S 0.028, C 0.014, lowest 46%, α -0.21 0.23 -0.21; 53% has left the framework
750 K: E +46.6, F +44.6, S 0.031, C 0.015, lowest 43%, α -0.19 0.16 -0.20; 54% has left the framework
900 K: E +46.8, F +44.1, S 0.034, C 0.014, lowest 41%, α -0.18 0.09 -0.19; 55% has left the framework
1050 K: E +46.9, F +43.7, S 0.036, C 0.013, lowest 39%, α -0.17 0.03 -0.18; 56% has left the framework
1200 K: E +47.1, F +43.2, S 0.038, C 0.012, lowest 37%, α -0.16 -0.02 -0.17; 56% has left the framework
1500 K: E +47.4, F +42.2, S 0.040, C 0.011, lowest 34%, α -0.15 -0.10 -0.16; 57% has left the framework
1800 K: E +47.7, F +41.1, S 0.042, C 0.011, lowest 32%, α -0.14 -0.15 -0.15; 57% has left the framework

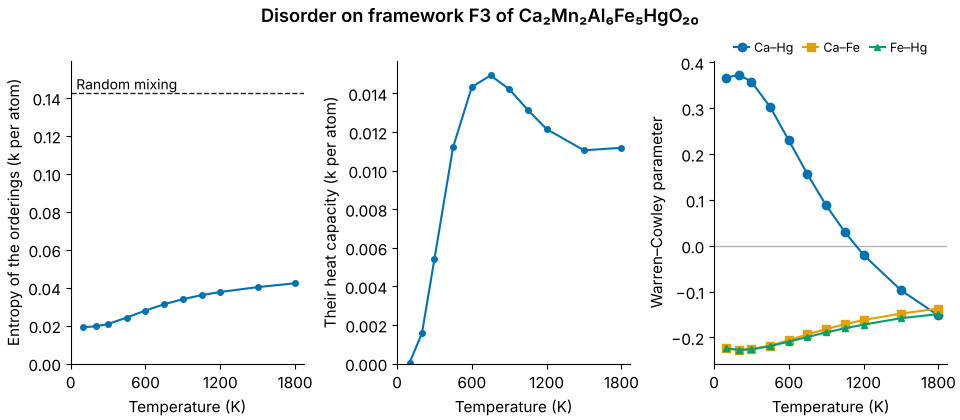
The orderings of framework F3 in equilibrium, without vibrations. Their entropy is 0.021 k per atom at 300 K and 0.034 at 900 K, against 0.142 for random mixing. A negative Warren–Cowley parameter means that unlike neighbours are commoner than by chance; up to 57% of the weight is on orderings that left the framework.

The lowest ordering of F3:
Cm; a 18.269, b 5.922, c 8.414, α 90.0, β 112.5, γ 90.0
Ca 2a 0.045 0.000 0.317
Ca 2a 0.387 0.500 0.937
Mn 2a 0.235 0.000 0.417
Mn 2a 0.218 0.500 0.387
Al 4b 0.348 0.254 0.301
Al 4b 0.047 0.251 0.959
Al 4b 0.141 0.252 0.655
Fe 2a 0.222 0.000 0.033
Fe 2a 0.465 0.500 0.580
Fe 2a 0.219 0.500 0.032
Fe 2a 0.460 0.000 0.191
Fe 2a 0.470 0.000 0.577
Hg 2a 0.337 0.000 0.785
O 2a 0.338 0.500 0.143
O 4b 0.237 0.248 0.214
O 4b 0.458 0.751 0.397
O 2a 0.353 0.000 0.454
O 4b 0.478 0.746 0.744
O 4b 0.171 0.243 0.481
O 4b 0.211 0.252 0.869
O 4b 0.490 0.740 0.085
O 2a 0.104 0.000 0.004
O 2a 0.085 0.000 0.624
O 2a 0.341 0.000 0.149
O 2a 0.348 0.500 0.455
O 2a 0.104 0.500 0.003
O 2a 0.086 0.500 0.635
Ca has 3 or 7 O at 2.22–2.62 Å; Mn has 5 O at 2.04–2.25 Å; Al has 4 or 6 O at 1.75–1.96 Å; Fe has 5 or 6 O at 1.95–2.29 Å; Hg has 10 O at 2.91–3.45 Å.
Volume 11.68 Å³/atom. Energy +46.1 meV/atom.

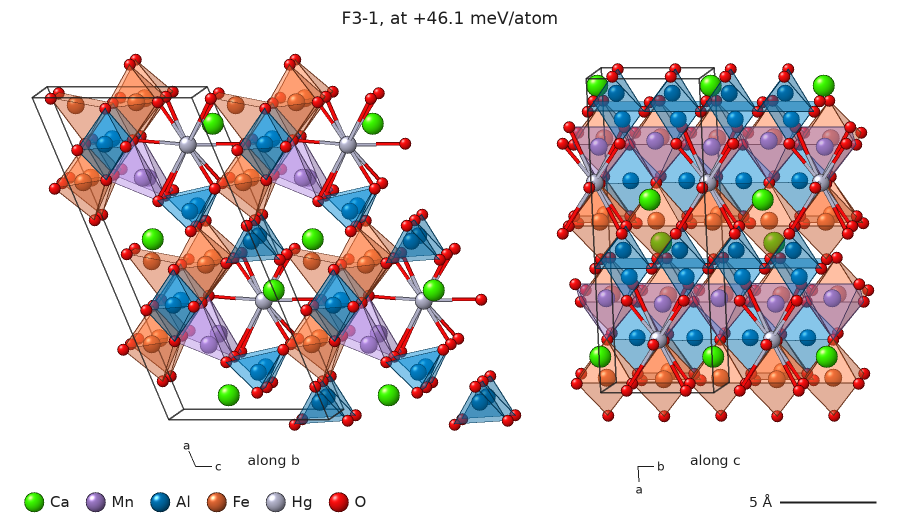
F3-1, at +46.1 meV/atom, seen along b (left) and along c (right), with its conventional cell outlined. Polyhedra are drawn round Mn, Al and Fe, and the bonds of Ca are left out.

The special quasirandom structure of F3, relaxed:
P1; a 5.997, b 8.608, c 8.974, α 110.9, β 109.5, γ 90.0
Ca 0.976 0.674 0.953
Ca 0.123 0.081 0.247
Mn 0.794 0.648 0.588
Mn 0.300 0.648 0.600
Al 0.910 0.678 0.308
Al 0.207 0.038 0.917
Al 0.086 0.350 0.685
Al 0.398 0.678 0.308
Al 0.710 0.038 0.917
Al 0.598 0.350 0.685
Fe 0.771 0.987 0.541
Fe 0.037 0.389 0.074
Fe 0.663 0.270 0.326
Fe 0.535 0.803 0.071
Fe 0.528 0.402 0.056
Hg 0.280 0.004 0.558
O 0.148 0.826 0.297
O 0.997 0.777 0.543
O 0.305 0.565 0.077
O 0.661 0.509 0.322
O 0.311 0.236 0.089
O 0.069 0.553 0.685
O 0.965 0.192 0.475
O 0.244 0.899 0.020
O 0.900 0.029 0.801
O 0.900 0.342 0.801
O 0.653 0.814 0.306
O 0.546 0.777 0.543
O 0.772 0.565 0.077
O 0.163 0.543 0.325
O 0.778 0.236 0.090
O 0.615 0.554 0.685
O 0.509 0.193 0.475
O 0.776 0.899 0.020
O 0.403 0.004 0.807
O 0.390 0.326 0.781
Ca has 7 or 8 O at 2.28–2.72 Å; Mn has 5 O at 1.88–2.15 Å; Al has 4 or 6 O at 1.73–2.15 Å; Fe has 3 to 6 O at 1.92–2.37 Å (uncounted ones from 2.46); Hg has 4 O at 2.10–2.52 Å (uncounted ones from 2.58).
Volume 11.23 Å³/atom. Energy +144.3 meV/atom.

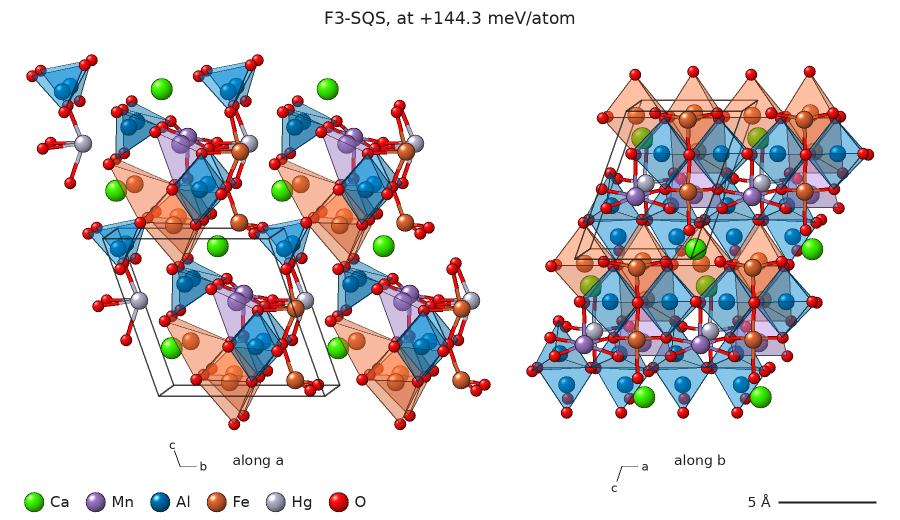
F3-SQS, at +144.3 meV/atom, seen along a (left) and along b (right), with its conventional cell outlined. Polyhedra are drawn round Mn, Al and Fe where four to nine neighbours enclose it, and the bonds of Ca are left out.

## Competing phases

475 phases of these elements were relaxed in the same potential. They are known or predicted structures, some with an element swapped. The lowest mixture of them with the composition Ca2Mn2Al6Fe5HgO20, by shares of the atoms, with formation energies in eV per atom:
0.1944 of Fe3O4 (Fd-3m), -1.6691
0.1944 of MnAl2O4 (Fd-3m), -3.0749
0.1944 of MnFe2O4 (Fd-3m), -1.8372
0.3889 of CaAl2O4 (P21/m), -3.4459
0.0278 of Hg (C2/m), -0.0105
The mixture's formation energy is -2.6201 and that of the lowest state of Ca2Mn2Al6Fe5HgO20 is -2.5503 eV per atom, so the crystal lies 69.7 meV/atom above the mixture at 0 K, without zero-point energy. At 0 K in this potential, Ca2Mn2Al6Fe5HgO20 is unstable against decomposition into Fe3O4, MnAl2O4, MnFe2O4, CaAl2O4 and Hg. A competing phase that the list lacks would raise that height.

Other phases, with the space group that each started in, its formation energy in eV per atom and its height in meV per atom above that mixture's plane, which isn't unique, as the mixture has fewer phases than elements:
Fe (Fmmm) 0.000, 0
Hg (P-1) -0.010, 0
CaFe2O4 (Pnma) -2.207, +1
CaFe3O5 (Cmcm) -2.036, +6
Ca2AlFeO5 (Ima2) -2.934, +9
Ca4Fe9O17 (C2) -2.146, +12
Ca5Al6O14 (Cmc21) -3.417, +13
CaAl2O4 (P21/c) -3.433, +13
Ca2Fe2O5 (Pnma) -2.448, +14
Ca2Fe2O5 (Ima2) -2.447, +15
Hg (I4/mmm) 0.004, +15
CaAl2O4 (P21/c) -3.431, +15
Hg (P6/mmm) 0.006, +16
Ca2Al2O5 (Ima2) -3.407, +17
Ca2Fe7O11 (C2/m) -1.966, +18
Al2FeO4 (Fd-3m) -2.889, +18
CaAl4O7 (C2/c) -3.442, +20
MnFe5O8 (R-3m) -1.732, +21
Al15Fe9O32 (C2/m) -2.807, +22
CaAl2O4 (P63) -3.422, +24
CaAl12O19 (P63mc) -3.452, +25
CaAl12O19 (P63/mmc) -3.452, +25
Al2O3 (R-3c) -3.459, +26
Ca11Al14O32 (C2) -3.405, +27
CaFe2O4 (Cmcm) -2.181, +27
CaFe4O6 (Cmcm) -1.909, +28
Al2FeO4 (P3m1) -2.878, +29
Ca2Fe9O13 (C2/m) -1.868, +29
Ca2Fe2O5 (Fmmm) -2.432, +29
CaFe5O7 (Cmcm) -1.831, +32
Ca12Al14O33 (P1) -3.397, +33
Ca12Al14O33 (I-4) -3.397, +33
Ca2Fe22O33 (R32) -1.791, +33
Fe2O3 (R-3c) -1.718, +34
MnFe2O4 (Imma) -1.802, +35
MnO (Fm-3m) -2.009, +40
MnO (Pmmn) -2.009, +40
AlFe2O4 (Fd-3m) -2.243, +44
Mn9FeO10 (C2/m) -1.944, +46
Ca2MnAlO5 (Ima2) -3.024, +50
CaMn7O8 (C2/m) -2.161, +51
Ca4Al6O13 (I-43m) -3.386, +52
Al2O3 (C2/m) -3.433, +52
Mn4FeO5 (I4/mmm) -1.879, +52
Ca2MnFeO5 (Pnma) -2.537, +55
Al2O3 (Pna21) -3.430, +55
Fe2O3 (Ia-3) -1.697, +56
Ca2Fe2O5 (Pbam) -2.406, +56
Ca6Al7O16 (I-43d) -3.381, +57
AlFeO3 (Pna21) -2.561, +58
Mn3Fe3O8 (Imm2) -1.861, +61
Fe4O5 (Cmcm) -1.560, +63
CaMn3O4 (Cmmm) -2.310, +64
Ca3Fe2O6 (I4/mmm) -2.555, +68
AlFeO3 (R-3) -2.548, +71
Mn2FeO4 (Imma) -1.934, +71
CaMnO2 (Pmmn) -2.627, +72
CaMn3O4 (P4/mmm) -2.301, +73
CaMnO2 (R-3m) -2.624, +74
Ca3Al2O6 (I4/mmm) -3.336, +74
CaMnO2 (Fd-3m) -2.624, +75
Mn2FeO4 (Imma) -1.929, +77
Mn2AlO4 (Imma) -2.545, +79
Ca3Fe2O6 (R-3c) -2.543, +79
Ca5Mn4O9 (Cm) -2.690, +80
CaO (Fm-3m) -3.267, +80
Al2FeO4 (Imma) -2.825, +81
Ca8Mn3O11 (R-3m) -2.910, +83
Fe2O3 (Pbcn) -1.668, +84
Ca4MnO5 (I4/m) -3.003, +84
FeO (Fm-3m) -1.376, +85
Fe38O39 (P-1) -1.395, +85
Ca11Mn2O13 (Immm) -3.063, +85
Ca3MnFe2O8 (P21) -2.476, +86
Ca3MnO4 (C2/m) -2.937, +86
CaFeO2 (P-421m) -2.318, +86
Ca5MnO6 (C2/m) -3.044, +87
Mn17O18 (P-1) -1.986, +87
MnO (P63mc) -1.961, +88
CaFeO2 (P4/mmm) -2.316, +88
Ca3MnO4 (Cmmm) -2.933, +90
Ca2MnO3 (I4/mmm) -2.825, +90
Fe17O18 (P-1) -1.411, +91
CaMn2O4 (Pbcm) -2.452, +93
Ca3Fe2O5 (C2/m) -2.499, +94
MnFe15 (Pm-3m) 0.020, +94
Ca10FeO11 (P-1) -3.081, +95
Fe9O10 (P-1) -1.440, +98
Ca3Mn2O6 (R-3c) -2.739, +98
Ca3Fe2O5 (Immm) -2.495, +98
Mn2FeO4 (I41/amd) -1.906, +99
MnO (I-4m2) -1.950, +99
Fe10O11 (P-1) -1.430, +100
Mn10O11 (P-1) -1.990, +100
MnHg13 (C2/m) 0.008, +102
Fe10O11 (P-1) -1.427, +103
Mn9O10 (P-1) -1.992, +103
Ca2FeO3 (Immm) -2.615, +103
CaMn3O5 (Cmcm) -2.329, +105
Ca5FeO6 (C2/m) -2.928, +105
Mn23FeO32 (P-1) -2.046, +106
Fe10O11 (P-1) -1.423, +107
Fe8O9 (P-1) -1.438, +108
Mn3O4 (I41/amd) -2.063, +111
Ca4Mn2O7 (Cmce) -2.799, +116
Fe5O7 (C2/m) -1.587, +117
Mn3O4 (I41/a) -2.055, +118
Mn10O11 (P-1) -1.972, +119
MnFe6O8 (Fm-3m) -1.515, +121
AlFeO3 (Pnma) -2.495, +124
Mn2FeO4 (I41/amd) -1.880, +126
Fe7O8 (Fm-3m) -1.432, +126
MnAl3O6 (Pc) -3.042, +128
Ca2Mn2O5 (Pbam) -2.593, +130
CaMn2O4 (Pmmn) -2.412, +133
Mn3O4 (C2/m) -2.041, +133
FeO (P42/mmc) -1.327, +134
MnFeO3 (Ibca) -1.854, +134
CaMn2O4 (Cmcm) -2.409, +135
CaHg15 (P-6m2) -0.109, +136
CaO (Cmcm) -3.207, +140
Ca6MnO8 (Fm-3m) -3.006, +140
MnFeO3 (P1) -1.846, +142
Mn2AlO4 (C2/c) -2.474, +151
Fe (Fm-3m) 0.152, +152
Mn3O4 (Pbcm) -2.018, +156
CaHg12 (Im-3) -0.141, +160
Ca5Mn5O13 (P4/m) -2.567, +161
Ca2Mn2O5 (Ima2) -2.560, +163
Ca2Mn2O5 (Cm) -2.560, +163
CaMn2O3 (Immm) -2.319, +163
Ca2MnO4 (I41/acd) -2.748, +168
MnFeO3 (R-3) -1.820, +168
CaMn2O4 (I41/amd) -2.373, +172
CaHg11 (Pm-3m) -0.151, +173
Ca4Fe4O11 (Cmmm) -2.312, +174
MnAlO3 (P-1) -2.679, +175
Ca2MnO4 (I4/mmm) -2.737, +179
Mn2AlO4 (R-3m) -2.438, +186
MnFe7 (I4/mmm) 0.041, +188
Mn2AlO4 (Fd-3m) -2.434, +190
MnFe7 (Im-3m) 0.045, +192
Ca3Mn2O7 (Cmc21) -2.645, +198
Mn11HgO16 (C222) -1.933, +198
Fe13O19 (C2/m) -1.532, +202
Fe5HgO8 (F-43m) -1.467, +202
Ca3Mn2O7 (Cmcm) -2.638, +205
CaMn3O6 (P21/c) -2.278, +205
CaHg8 (I4/mmm) -0.222, +207
CaFe7O12 (Im-3) -1.733, +208
Ca4Mn3O10 (Pbca) -2.604, +210
Mn2O3 (Pbca) -2.009, +215
Mn2O3 (Ia-3) -2.004, +219
Ca3Mn2O7 (I4/mmm) -2.624, +220
CaMn7O12 (R-3) -2.133, +221
CaMn7O12 (C2/m) -2.133, +221
CaMn7O12 (Im-3) -2.126, +227
Fe5O8 (P4332) -1.570, +228
Ca4Mn2Al2O11 (P4/mmm) -2.837, +229
Ca2FeO4 (Pbca) -2.516, +231
Ca2Hg17 (R-3m) -0.175, +232
Ca2FeO4 (I4/mmm) -2.515, +232
CaHg7 (I4/mmm) -0.245, +236
CaMnO3 (Pnma) -2.506, +237
Ca5HgO6 (C2/m) -2.787, +247
Mn3Fe2O8 (Pmn21) -1.820, +249
CaMnO3 (C2221) -2.488, +255
Mn2O3 (C2/c) -1.968, +255
Ca2Mn3O8 (C2/m) -2.392, +258
Ca3Fe2O7 (Cmc21) -2.389, +258
Ca3Fe2O7 (Cmcm) -2.389, +259
Ca4Mn4O11 (P4/mmm) -2.468, +266
Ca3Fe2O7 (I4/mmm) -2.379, +268
Al4HgO7 (C2/c) -2.878, +271
Fe5O8 (C2/m) -1.526, +272
Fe5O8 (R-3m) -1.522, +276
CaHg6 (Pnma) -0.266, +282
CaMnO3 (R-3) -2.460, +282
CaHg6 (R-3m) -0.258, +290
CaFeO3 (Pnma) -2.216, +291
CaFeO3 (P21/c) -2.216, +291
Mn5O8 (C2/m) -1.956, +295
Al5O8 (P63mc) -3.167, +296
CaMnO3 (Pm-3m) -2.445, +298
Mn2O3 (R-3c) -1.921, +302
CaHg5 (P6/mmm) -0.328, +310
Mn2Hg5 (P4/mbm) -0.029, +315
CaMn4O8 (P-1) -2.129, +321
CaFeO3 (Pm-3m) -2.182, +325
MnAlFe14 (Cmmm) -0.018, +326
MnHg4 (Im-3m) 0.084, +327
Ca2Hg13 (R-3m) -0.184, +329
Fe5O8 (F-43m) -1.465, +332
Ca3HgO4 (Cmmm) -2.540, +337
Mn2FeO5 (Cmcm) -1.778, +342
CaMn4O8 (R-3m) -2.107, +343
Fe2HgO4 (Fd-3m) -1.309, +361
Mn4FeO8 (C2/m) -1.796, +364
Mn3O5 (P-1) -1.897, +370
Ca3Hg13 (Amm2) -0.346, +370
Mn3O5 (C2/c) -1.896, +371
Ca7Hg31 (P-6m2) -0.329, +375
CaMn4O8 (Cm) -2.074, +376
Mn5O8 (F-43m) -1.869, +382
Mn5O8 (R-3m) -1.867, +383
CaMn4O8 (I4/m) -2.066, +384
CaFe4O8 (Cm) -1.697, +391
Ca2Fe3O8 (P-1) -1.987, +392
CaFe4O8 (R-3m) -1.690, +398
CaHg4 (I4/m) -0.363, +400
Ca2Fe3O8 (C2/m) -1.972, +407
CaMn8O16 (Pc) -1.989, +408
Mn4O7 (P-1) -1.874, +413
Mn7O12 (Im-3) -1.865, +414
AlFe8 (I4/mmm) -0.063, +418
FeHgO2 (R-3m) -1.040, +423
Ca2Hg7 (P-3m1) -0.401, +446
Mn5O9 (P-1) -1.842, +456
AlFe7 (I4/mmm) -0.084, +458
CaHgO2 (R-3m) -1.947, +460
Mn6O11 (P-1) -1.835, +471
Ca3Mn2O8 (R-3m) -2.372, +478
Al2Fe13 (P-1) -0.099, +479
CaHg3 (P63/mmc) -0.470, +482
CaHg3 (Cmcm) -0.469, +482
Mn7O13 (P-1) -1.826, +484
CaMn16O32 (Pm) -1.876, +493
CaHg3 (Pmmn) -0.458, +494
Mn6O11 (P63/mmc) -1.785, +520
Mn15O28 (P-1) -1.775, +538
MnO2 (P42/mnm) -1.793, +547
MnO2 (Pnnm) -1.793, +547
Ca2Mn2O7 (P-1) -2.211, +548
MnO2 (C2/m) -1.786, +554
MnO2 (Pnma) -1.781, +558
Ca3Hg8 (C2/m) -0.467, +570
MnHg (Pm-3m) -0.019, +575
Ca2Hg5 (C2/m) -0.489, +597
AlFe5 (C2/m) -0.123, +598
AlFe5 (C2/m) -0.097, +625
Mn3FeO8 (P63mc) -1.604, +638
MnFeO4 (P2/c) -1.501, +642
Mn5FeO12 (C2/m) -1.629, +645
Mn3HgO7 (R-3) -1.525, +656
Mn3FeO8 (R-3m) -1.582, +659
Ca2Fe2O7 (Imma) -1.881, +664
Ca3Hg7 (C2/m) -0.468, +672
Mn2FeO6 (C2/m) -1.534, +675
Mn3Hg2O8 (C2/m) -1.393, +678
Mn2FeO6 (Cmce) -1.528, +681
Ca2Fe2O7 (Fd-3m) -1.863, +682
Ca4Hg9 (P-43m) -0.476, +692
CaHg2 (P6/mmm) -0.567, +698
CaHg2 (Imma) -0.567, +698
CaHg2 (I4/mmm) -0.526, +739
CaHg2 (C2/m) -0.526, +739
FeO2 (Pnma) -1.205, +742
FeO2 (Pm) -1.194, +753
FeO2 (I4/m) -1.194, +753
MnHgO3 (R-3) -1.232, +758
CaMnO4 (I41/amd) -1.997, +775
AlFe4 (I4/m) -0.078, +789
CaMn2O6 (P-31m) -1.832, +796
FeO2 (P-3m1) -1.142, +806
CaMn2O6 (C2/m) -1.818, +811
Al2Fe7 (P-3m1) -0.149, +814
AlFe4 (Fmmm) -0.040, +826
Fe8O17 (P1) -1.123, +864
Ca3Hg5 (Cmcm) -0.549, +872
Mn7Fe3 (P21) 0.071, +895
AlHg4 (Im-3m) 0.047, +921
AlFe3 (Pm-3m) -0.155, +928
AlFe3 (Fm-3m) -0.152, +931
AlFe3 (P63/mmc) -0.137, +946
Ca2Hg3 (Cmcm) -0.560, +956
CaO2 (C2/c) -2.219, +986
CaO2 (C2/c) -2.215, +991
Al3Fe8 (R-3m) -0.170, +1011
HgO (P21/m) -0.429, +1036
HgO (Pnma) -0.429, +1037
HgO (P3221) -0.427, +1039
HgO (P3121) -0.427, +1039
Mn5Fe (Cmmm) 0.065, +1046
CaO2 (Cmcm) -2.152, +1054
Al2Fe5 (R-3m) -0.179, +1059
Mn2Hg2O7 (Fd-3m) -1.006, +1068
CaO2 (I4/mmm) -2.137, +1069
Fe2Hg2O7 (Fd-3m) -0.786, +1074
Al3Fe7 (C2/m) -0.159, +1141
Mn (I-43m) 0.000, +1177
Mn (P4132) 0.033, +1210
Mn (Fm-3m) 0.045, +1222
AlFe2 (P-3m1) -0.201, +1243
MnAlFe2 (F-43m) -0.133, +1244
CaHg (Pm-3m) -0.622, +1271
Mn8O21 (P-1) -1.143, +1297
CaHg (Cmcm) -0.583, +1309
MnHgO4 (P21/c) -0.819, +1326
Ca3HgO (Pm-3m) -1.521, +1330
MnHgO4 (Cmcm) -0.810, +1335
AlFe2 (P6/mmm) -0.105, +1338
CaMn28 (I-43m) 0.082, +1349
Al3Fe5 (Cmmm) -0.182, +1442
Al3Fe5 (Im-3m) -0.176, +1449
Ca6Hg5 (Immm) -0.539, +1525
MnO3 (Imma) -0.939, +1546
Mn2AlFe (Fm-3m) -0.116, +1555
Ca5Hg4 (P21/c) -0.542, +1559
Mn24Al5 (I-43m) -0.095, +1626
Ca4Hg3 (R-3m) -0.500, +1661
CaAlHg2 (Fm-3m) -0.355, +1677
Al3Fe4 (I4/mmm) -0.179, +1677
MnAlFe (P4/nmm) -0.145, +1692
Mn2O7 (P21/c) -0.839, +1694
Ca3Hg2 (P4/mbm) -0.524, +1744
Al5Fe6 (C2/m) -0.208, +1762
Mn3Al (Fm-3m) -0.107, +1859
Ca5Hg3 (I4/mcm) -0.493, +1869
Ca5Hg3 (P63/mcm) -0.482, +1881
Mn3Al (P63/mmc) -0.076, +1889
Mn3Al (Pm-3m) -0.074, +1892
AlFe (R-3m) -0.245, +1921
AlFe (Pm-3m) -0.244, +1922
MnAl6Fe5 (Cmmm) -0.250, +2014
Mn2Al (I4/mmm) -0.198, +2031
Mn2Al (Fmmm) -0.198, +2031
CaAl6Fe6 (Immm) -0.252, +2037
MnAl4Fe3 (P4/mmm) -0.250, +2063
Ca2Hg (Pnma) -0.449, +2070
Ca2Hg (I4/mmm) -0.427, +2092
MnAl3Fe2 (P4/mmm) -0.250, +2112
CaAl2Hg2 (I4/mmm) -0.356, +2135
Al6Fe5 (Immm) -0.213, +2150
Mn5Al3 (Cmmm) -0.165, +2195
MnAl2Fe (P4/mmm) -0.258, +2202
Al4Fe3 (C2/m) -0.271, +2204
CaAlHg (Imm2) -0.489, +2217
MnAl2Fe (Fm-3m) -0.224, +2236
Ca7Hg3 (P63mc) -0.394, +2251
Mn2Al3Fe (P4/mmm) -0.244, +2314
Ca5Hg2 (C2/c) -0.384, +2315
Al3Fe2 (I4/mmm) -0.273, +2326
Ca3AlO (Pm-3m) -1.381, +2334
Mn3Al4Fe (P4/mmm) -0.244, +2363
Mn4Al5Fe (P4/mmm) -0.245, +2392
Al3Fe2 (P4132) -0.184, +2415
Al5Fe3 (P4/mmm) -0.285, +2423
Al8Fe5 (I-43m) -0.216, +2450
Al12Fe7 (P-1) -0.260, +2476
Ca3Hg (Cmcm) -0.341, +2492
Ca3Hg (Pnma) -0.341, +2493
MnAl (P4/mmm) -0.256, +2498
MnAl (Pm-3m) -0.204, +2551
MnAl (R-3m) -0.201, +2554
Al2Fe (I4/mmm) -0.308, +2580
Ca2AlHg (Fm-3m) -0.388, +2585
Al2Fe (Fddd) -0.279, +2609
CaAl8Fe4 (I4/mmm) -0.309, +2647
MnAl4Fe (P4/mmm) -0.250, +2834
Al5Fe2 (P63/mmc) -0.255, +2839
Al8Fe3 (C2/c) -0.291, +2859
Mn2Al3 (P4132) -0.192, +2878
Mn5Al8 (I-43m) -0.220, +2898
Al11Fe4 (P-1) -0.259, +2917
O2 (C2/m) 0.000, +2921
O2 (P41212) 0.003, +2924
Mn3Al5 (I4/mmm) -0.222, +2926
Mn2Al3 (P-3m1) -0.133, +2937
Ca5Hg (P4/mmm) -0.207, +2940
Mn5Al8 (R3m) -0.162, +2956
Mn7Al12 (P-1) -0.211, +2959
Al3Fe (P42/mnm) -0.284, +2965
Al3Fe (Pnma) -0.239, +3010
Ca6Al2O (C2/m) -0.775, +3029
Al13Fe4 (C2/m) -0.282, +3031
CaAl3Hg (Cmcm) -0.320, +3036
CaMn4Al8 (I4/mmm) -0.260, +3058
Al13Fe4 (C2/m) -0.251, +3062
MnAl2 (I4/mmm) -0.199, +3082
Al10Fe3 (P63/mmc) -0.247, +3085
Ca13Hg2 (P-1) -0.142, +3130
Mn2Al5 (P63/mmc) -0.208, +3222
CaAl4Fe (Pmma) -0.269, +3248
Mn4Al11 (P-1) -0.242, +3248
Mn2Al5 (P4/mbm) -0.174, +3257
Al13Fe3 (R3c) -0.214, +3306
CaMn3Al9 (C2/m) -0.242, +3319
Ca8Al2Hg (C2/m) -0.214, +3320
CaAl9Fe2 (P6/mmm) -0.242, +3321
Al9Fe2 (P21/c) -0.196, +3348
MnAl3 (I4/mmm) -0.187, +3356
CaAl10Fe2 (Cmcm) -0.266, +3357
Mn3Al10 (P63/mmc) -0.213, +3391
Al5Fe (I4/mcm) -0.147, +3463
MnAl4 (Cm) -0.185, +3516
Ca2Al7Hg (P4mm) -0.260, +3528
Al6Fe (Cmcm) -0.171, +3542
CaMn2Al9 (P6/mmm) -0.185, +3575
Mn4Al19 (Pm-3) -0.157, +3626
MnAl12Fe (Amm2) -0.164, +3633
Mn2Al9 (P21/c) -0.105, +3653

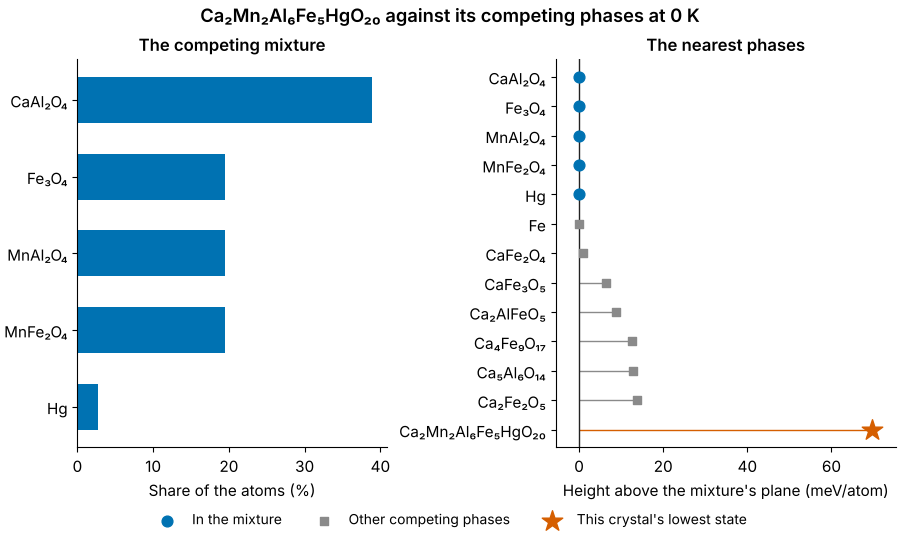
At 0 K the lowest state of Ca2Mn2Al6Fe5HgO20 lies 69.7 meV/atom above the lowest mixture of the competing phases that were tried, which by shares of the atoms is 39% CaAl2O4, 19% Fe3O4, 19% MnAl2O4, 19% MnFe2O4 and 2.8% Hg. On the right, the lowest form of each nearby phase is set against a plane through the mixture's energies. With fewer phases than elements that plane isn't unique, so the other phases' heights depend on its choice.

## The polymorphs against temperature

A polymorph is one ordered structure, or one framework with all its orderings, and states of nearly the same structure count as one. Its free energy is its static energy, with the free energy of its own orderings if it has any, plus harmonic vibrations, which for a framework are interpolated between those of up to three orderings. The symmetry copies of a framework's lowest ordering don't count as entropy in it, though some may remain where its symmetry wasn't found. Polymorphs don't mix: at each temperature the crystal takes the one of lowest free energy. The harmonic estimate flatters floppy frameworks, above all when hot, and knows nothing of melting. Orderings are worked out for only a few frameworks at most, so any other polymorph has no entropy of mixing, and its free energy is an upper bound.

The polymorphs in order of free energy at 300 K, with the space group (at a tolerance of its own, so it can differ from the other tables') and the volume in Å³/atom of the lowest state, and the energy in meV per atom above the products: static, and then the free energy at 100, 300, 600 and 900 K:
F1, P1, 11.45: +69.5; +69.2, +67.0, +65.7, +72.3 (orderings of one framework)
S632, P1, 11.80: +111.5; +110.5, +108.4, +108.4, +117.8 (orderings of one framework, which takes in F2 and F3; vibrations borrowed from the most alike state)
S707, P1, 11.76: +117.1; +116.3, +114.3, +114.7, +124.4
F2-4, P1, 11.61: +117.5; +116.8, +114.9, +114.8, +121.2 (vibrations borrowed from the most alike state)
S730, P1, 11.71: +118.5; +117.6, +115.6, +115.9, +125.6 (vibrations borrowed from the most alike state)
F3-3, Cm, 11.93: +118.5; +117.8, +115.8, +116.2, +126.0 (its lowest state is S729; vibrations borrowed from the most alike state)
S796, P1, 11.71: +122.2; +120.7, +117.4, +115.7, +123.3 (vibrations borrowed from the most alike state)
S802, P1, 11.81: +122.6; +121.6, +119.6, +119.9, +129.6 (vibrations borrowed from the most alike state)
S805, P1, 11.83: +122.7; +121.8, +119.8, +120.1, +129.8 (vibrations borrowed from the most alike state)
S819, P1, 11.72: +123.3; +122.4, +120.2, +120.3, +129.7 (vibrations borrowed from the most alike state)

Would Ca2Mn2Al6Fe5HgO20 split into other compounds? At each temperature in K, its lowest polymorph, that polymorph's free energy in meV per atom above the products', so that it splits where this is positive, and the reaction:
0 (static): S1, +69.7; Ca2Mn2Al6Fe5HgO20 → Fe3O4 + MnAl2O4 + MnFe2O4 + 2 CaAl2O4 + Hg
100: F1, +69.2; Ca2Mn2Al6Fe5HgO20 → Fe3O4 + MnFe2O4 + Hg + MnAl2O4 + 2 CaAl2O4
200: F1, +68.2; Ca2Mn2Al6Fe5HgO20 → Fe3O4 + MnFe2O4 + Hg + MnAl2O4 + 2 CaAl2O4
300: F1, +67.0; Ca2Mn2Al6Fe5HgO20 → Fe3O4 + MnFe2O4 + Hg + MnAl2O4 + 2 CaAl2O4
450: F1, +64.8; Ca2Mn2Al6Fe5HgO20 → Fe3O4 + MnFe2O4 + Hg + MnAl2O4 + 2 CaAl2O4
600: F1, +65.7; Ca2Mn2Al6Fe5HgO20 → Fe3O4 + MnFe2O4 + MnAl2O4 + 2 CaAl2O4 + Hg (gas)
750: F1, +69.1; Ca2Mn2Al6Fe5HgO20 → Fe3O4 + MnFe2O4 + MnAl2O4 + 2 CaAl2O4 + Hg (gas)
900: F1, +72.3; Ca2Mn2Al6Fe5HgO20 → Fe3O4 + MnFe2O4 + MnAl2O4 + 2 CaAl2O4 + Hg (gas)

In this potential, at 100, 200, 300 and 450 K Ca2Mn2Al6Fe5HgO20 is unstable, and would split into CaAl2O4, Fe3O4, Hg, MnAl2O4 and MnFe2O4; at 600, 750 and 900 K it is unstable, and would split into CaAl2O4, Fe3O4, MnAl2O4, MnFe2O4 and Hg gas. The products are the lowest mixture of the competing phases at each temperature, as ordered harmonic solids or ideal gases at 1 bar. There are no liquids, so a temperature at which a gas appears is rough. They form no solid solutions, which flatters a hot crystal. Nothing here says how fast it would split. At 300 K, the form of Hg that is used had over 1% of imaginary modes in a small supercell, so the products' free energy is rough.

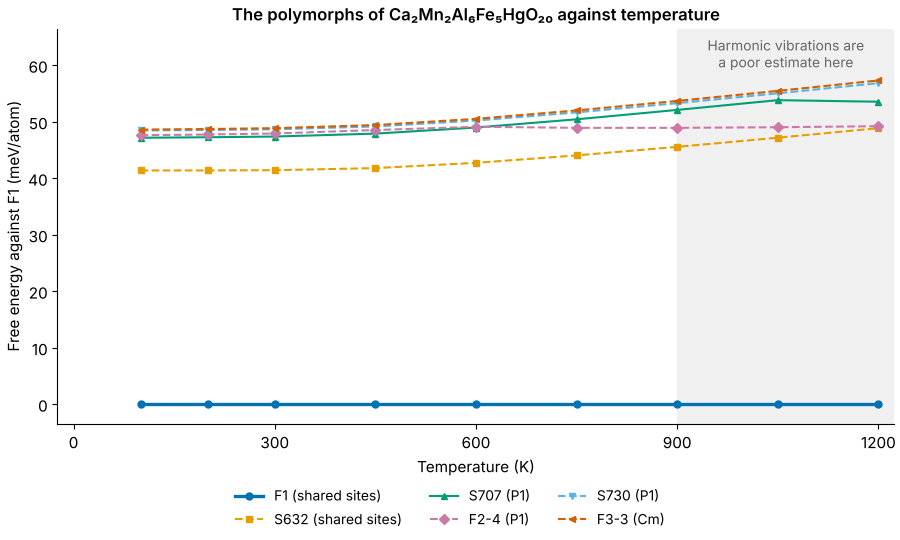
The free energies of the 6 polymorphs that come nearest to the lowest at some temperature up to 900 K, each with harmonic vibrations and any orderings of its own. The lowest is F1 from 100 to 900 K. The next is S632 at 300 K, 41.4 meV/atom higher, and S632 at 900 K, 45.5 meV/atom higher. Dashed lines are rough: S632, F2-4, S730 and F3-3 have a like state's vibrations.

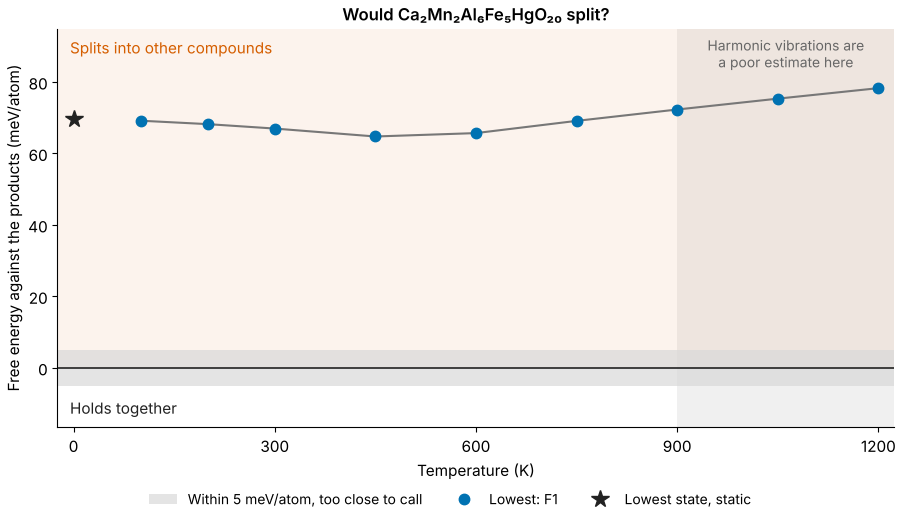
The free energy of the lowest polymorph against the lowest products at each temperature, in the learned potential with harmonic vibrations on both sides. It lies at +67.0 meV/atom at 300 K and +72.3 at 900 K. The products are CaAl2O4, Fe3O4, Hg, MnAl2O4 and MnFe2O4 at 300 K, and CaAl2O4, Fe3O4, MnAl2O4, MnFe2O4 and Hg gas at 900 K. They form no solid solutions, and nothing is allowed to melt.
